# Carrier masses: Ta3Al5Te12N2, polymorph S1

The bands are VASP's, in r²SCAN, with a Hubbard U where the polymorph has one.

The nominal charges in Ta3Al5Te12N2 are Ta +5, Al +3, Te -2 and N -3.

## Carrier masses of Ta3Al5Te12N2 (S1)

The values are those of state S1, which stands for the polymorph. The share of S1 includes that of S2, which relaxed to nearly the same energy, volume and gap.

### The bands

The cell, in Å, is the one relaxed in r²SCAN+rVV10, with 44 atoms. Tensors below are in its Cartesian frame, directions in square brackets are the nearest short multiples of its vectors, within 8°, and k-points are fractions of its reciprocal vectors.

```
    7.8857     0.0113    -0.0032
   -0.7977    10.6467     0.0030
   -1.0661    -2.0338    15.6374
```

The density was found in r²SCAN without spin–orbit coupling, in VASP, with plane waves to 500 eV on a 4×3×2 mesh. rVV10, which serves the forces, is left out.

VASP printed these iterations, with the energy, its change and the residuals:

```
       N       E                     dE             d eps       ncg     rms          rms(c)
DAV:   1    -0.104498165257E+04   -0.10450E+04   -0.11057E+01  5208   0.104E+01    0.764E+01
DAV:   2    -0.104492313316E+04    0.58519E-01   -0.71911E-01  7016   0.319E+00    0.490E+01
DAV:   3    -0.104496864366E+04   -0.45510E-01   -0.42251E-01  6104   0.204E+00    0.222E+00
DAV:   4    -0.104492704758E+04    0.41596E-01   -0.12436E-01  6184   0.151E+00    0.110E+00
DAV:   5    -0.104492582724E+04    0.12203E-02   -0.25864E-02  5704   0.563E-01    0.915E-01
DAV:   6    -0.104492593566E+04   -0.10842E-03   -0.10089E-02  7680   0.268E-01    0.796E-01
DAV:   7    -0.104492617587E+04   -0.24020E-03   -0.13608E-03  6200   0.952E-02    0.360E-01
DAV:   8    -0.104492627997E+04   -0.10411E-03   -0.76934E-04  5752   0.808E-02    0.120E-01
DAV:   9    -0.104492626236E+04    0.17611E-04   -0.22323E-04  4776   0.440E-02    0.531E-02
DAV:  10    -0.104492626402E+04   -0.16541E-05   -0.43997E-05  3304   0.245E-02
   1 F= -.10449263E+04 E0= -.10449263E+04  d E =-.343304E-10
```

Transport needs the bands' slopes within a few kT of each edge, which a uniform mesh smooths over where a valley is narrow. So the levels were found on a 6×4×4 mesh, and its spacing was then halved, up to three times, wherever a band bends sharply near an edge. That gave 150 distinct k-points, 52 of them on the uniform mesh. 13 valence and 6 conduction bands come within 1.2 eV of the edges, and BoltzTraP2 fitted each by a Fourier series that reaches 115 Å in real space. The density, the levels and the fit took 7738 s on 16 CPUs (AMD EPYC).

These are the levels in eV that VASP returned at those k-points, beginning with the nearest to either edge. V1 is the highest valence level and C1 the lowest conduction level.

| k | V3 | V2 | V1 | C1 | C2 | C3 |
| --- | --- | --- | --- | --- | --- | --- |
| (0, 0, 0) | 4.3068 | 4.5156 | 4.5823 | 4.8602 | 5.4901 | 5.7236 |
| (0, 0, 0.125) | 4.2995 | 4.5138 | 4.5828 | 4.8613 | 5.4877 | 5.7228 |
| (0, 0, 0.25) | 4.2811 | 4.5100 | 4.5837 | 4.8638 | 5.4823 | 5.7207 |
| (0.083, 0.5, 0.5) | 4.2467 | 4.4365 | 4.6485 | 4.9674 | 5.3923 | 5.6475 |
| (0, 0, 0.375) | 4.2617 | 4.5071 | 4.5843 | 4.8662 | 5.4771 | 5.7186 |
| (0, 0, 0.5) | 4.2535 | 4.5060 | 4.5844 | 4.8671 | 5.4750 | 5.7178 |
| (0.083, 0.5, −0.375) | 4.2620 | 4.4306 | 4.6466 | 4.9722 | 5.3930 | 5.6483 |
| (0, 0.125, 0) | 4.3022 | 4.5143 | 4.5813 | 4.8691 | 5.4821 | 5.6970 |
| (0, 0.125, −0.125) | 4.2953 | 4.5136 | 4.5837 | 4.8703 | 5.4838 | 5.6972 |
| (0, 0.125, 0.125) | 4.2973 | 4.5118 | 4.5805 | 4.8706 | 5.4781 | 5.6956 |
| (0.083, 0.5, 0.375) | 4.2379 | 4.4436 | 4.6435 | 4.9639 | 5.3956 | 5.6442 |
| (0, 0.125, −0.25) | 4.2804 | 4.5100 | 4.5864 | 4.8738 | 5.4820 | 5.6960 |
| (0, 0.125, 0.25) | 4.2836 | 4.5082 | 4.5817 | 4.8740 | 5.4743 | 5.6937 |
| (0.083, 0.5, −0.25) | 4.2735 | 4.4292 | 4.6383 | 4.9755 | 5.3973 | 5.6461 |
| (0.083, −0.375, 0.5) | 4.2649 | 4.4319 | 4.6379 | 4.9605 | 5.4244 | 5.6460 |
| (0.167, 0.5, 0.5) | 4.2591 | 4.3237 | 4.6377 | 5.0298 | 5.4043 | 5.6816 |
| (0, 0.125, 0.375) | 4.2691 | 4.5053 | 4.5842 | 4.8774 | 5.4729 | 5.6924 |
| (0, 0.125, −0.375) | 4.2664 | 4.5061 | 4.5877 | 4.8774 | 5.4779 | 5.6940 |
| (0.083, −0.375, 0.375) | 4.2555 | 4.4386 | 4.6368 | 4.9544 | 5.4259 | 5.6446 |
| (0.083, 0.375, −0.375) | 4.2443 | 4.4384 | 4.6361 | 4.9538 | 5.4090 | 5.6464 |
| (0.167, 0.5, −0.375) | 4.2687 | 4.3210 | 4.6359 | 5.0311 | 5.4051 | 5.6831 |
| (0, 0.125, 0.5) | 4.2620 | 4.5043 | 4.5867 | 4.8789 | 5.4742 | 5.6925 |
| (0.083, 0.375, 0.5) | 4.2325 | 4.4450 | 4.6347 | 4.9519 | 5.4109 | 5.6442 |
| (0.167, 0.375, −0.375) | 4.2479 | 4.3259 | 4.6347 | 5.0122 | 5.4130 | 5.6846 |
| (0.083, 0.5, 0.25) | 4.2494 | 4.4476 | 4.6346 | 4.9637 | 5.4009 | 5.6402 |
| (0.083, −0.375, −0.375) | 4.2778 | 4.4299 | 4.6338 | 4.9645 | 5.4256 | 5.6460 |
| (0.167, 0.375, 0.5) | 4.2397 | 4.3290 | 4.6335 | 5.0115 | 5.4150 | 5.6817 |
| (0.167, 0.5, 0.375) | 4.2493 | 4.3289 | 4.6320 | 5.0281 | 5.4081 | 5.6757 |
| (0.083, −0.375, 0.25) | 4.2603 | 4.4463 | 4.6312 | 4.9499 | 5.4289 | 5.6424 |
| (0.083, 0.375, −0.25) | 4.2563 | 4.4340 | 4.6308 | 4.9565 | 5.4112 | 5.6451 |
| (0.083, 0.375, 0.375) | 4.2347 | 4.4498 | 4.6284 | 4.9517 | 5.4159 | 5.6397 |
| (0.083, 0.5, −0.125) | 4.2782 | 4.4332 | 4.6284 | 4.9752 | 5.4025 | 5.6422 |
| (0.167, 0.5, −0.25) | 4.2735 | 4.3224 | 4.6271 | 5.0310 | 5.4100 | 5.6791 |
| (0.083, −0.375, −0.25) | 4.2877 | 4.4338 | 4.6268 | 4.9640 | 5.4285 | 5.6444 |
| (0.083, 0.5, 0.125) | 4.2665 | 4.4460 | 4.6264 | 4.9669 | 5.4050 | 5.6379 |
| (0.083, −0.375, 0.125) | 4.2769 | 4.4506 | 4.6242 | 4.9495 | 5.4315 | 5.6406 |
| (0.083, 0.5, 0) | 4.2762 | 4.4401 | 4.6235 | 4.9716 | 5.4056 | 5.6387 |
| (0.167, 0.5, 0.25) | 4.2531 | 4.3337 | 4.6221 | 5.0269 | 5.4140 | 5.6687 |
| (0.083, 0.375, −0.125) | 4.2622 | 4.4342 | 4.6217 | 4.9583 | 5.4161 | 5.6410 |
| (0.083, −0.375, −0.125) | 4.2917 | 4.4416 | 4.6210 | 4.9594 | 5.4312 | 5.6421 |
| (0.083, 0.375, 0.25) | 4.2472 | 4.4496 | 4.6205 | 4.9532 | 5.4208 | 5.6356 |
| (0.083, −0.375, 0) | 4.2887 | 4.4487 | 4.6199 | 4.9534 | 5.4324 | 5.6405 |
| (0, 0.25, −0.125) | 4.2841 | 4.5123 | 4.5895 | 4.8963 | 5.4587 | 5.6504 |
| (0.167, −0.375, 0.5) | 4.2632 | 4.3314 | 4.6179 | 5.0321 | 5.4418 | 5.6755 |
| (0.083, 0, −0.25) | 4.2766 | 4.4658 | 4.5827 | 4.8969 | 5.4925 | 5.7268 |
| (0.083, 0, −0.125) | 4.2899 | 4.4647 | 4.5841 | 4.8972 | 5.4962 | 5.7286 |
| (0, 0.5, 0.5) | 4.2390 | 4.5122 | 4.6173 | 4.9492 | 5.3887 | 5.6314 |
| (0, 0.25, 0) | 4.2921 | 4.5117 | 4.5866 | 4.8978 | 5.4580 | 5.6492 |
| (0, 0.25, −0.25) | 4.2715 | 4.5110 | 4.5933 | 4.8978 | 5.4588 | 5.6503 |
| (0, 0.5, 0.375) | 4.2485 | 4.5114 | 4.6158 | 4.9501 | 5.3906 | 5.6305 |
| (0.167, −0.375, 0.375) | 4.2558 | 4.3346 | 4.6157 | 5.0300 | 5.4441 | 5.6718 |
| (0.083, 0, −0.375) | 4.2578 | 4.4619 | 4.5812 | 4.8993 | 5.4877 | 5.7245 |
| (0.083, 0.375, 0) | 4.2628 | 4.4385 | 4.6148 | 4.9579 | 5.4209 | 5.6365 |
| (0.083, −0.125, −0.125) | 4.2949 | 4.4630 | 4.5910 | 4.8999 | 5.4957 | 5.7068 |
| (0.083, 0.375, 0.125) | 4.2580 | 4.4448 | 4.6147 | 4.9557 | 5.4228 | 5.6342 |
| (0.083, 0, 0) | 4.2907 | 4.4594 | 4.5842 | 4.9000 | 5.4964 | 5.7290 |
| (0.083, −0.25, 0.375) | 4.2641 | 4.4345 | 4.6135 | 4.9350 | 5.4746 | 5.6615 |
| (0, 0.25, 0.125) | 4.2916 | 4.5099 | 4.5864 | 4.9014 | 5.4574 | 5.6474 |
| (0.083, −0.125, 0) | 4.2948 | 4.4608 | 4.5928 | 4.9016 | 5.4991 | 5.7075 |
| (0, 0.25, −0.375) | 4.2638 | 4.5085 | 4.5959 | 4.9017 | 5.4582 | 5.6490 |
| (0.083, −0.25, 0.25) | 4.2680 | 4.4434 | 4.6126 | 4.9283 | 5.4772 | 5.6614 |
| (0.083, −0.25, 0.5) | 4.2708 | 4.4311 | 4.6121 | 4.9386 | 5.4721 | 5.6617 |
| (0.083, 0, 0.5) | 4.2432 | 4.4557 | 4.5803 | 4.9027 | 5.4845 | 5.7233 |
| (0.083, −0.125, −0.25) | 4.2842 | 4.4582 | 4.5893 | 4.9032 | 5.4912 | 5.7056 |
| (0.083, 0, 0.125) | 4.2776 | 4.4532 | 4.5829 | 4.9034 | 5.4929 | 5.7279 |
| (0, 0.5, 0.25) | 4.2649 | 4.5096 | 4.6112 | 4.9524 | 5.3950 | 5.6285 |
| (0.167, 0.5, 0) | 4.2750 | 4.3323 | 4.6105 | 5.0277 | 5.4192 | 5.6656 |
| (0, 0.375, 0.5) | 4.2518 | 4.5109 | 4.6103 | 4.9349 | 5.4139 | 5.6302 |
| (0.083, −0.25, 0.125) | 4.2819 | 4.4527 | 4.6097 | 4.9224 | 5.4779 | 5.6616 |
| (0, 0.25, 0.25) | 4.2843 | 4.5077 | 4.5892 | 4.9050 | 5.4573 | 5.6461 |
| (0, 0.375, −0.375) | 4.2489 | 4.5113 | 4.6095 | 4.9320 | 5.4136 | 5.6308 |
| (0.083, 0, 0.375) | 4.2414 | 4.4507 | 4.5802 | 4.9053 | 5.4845 | 5.7239 |
| (0, 0.25, 0.5) | 4.2656 | 4.5064 | 4.5959 | 4.9055 | 5.4575 | 5.6473 |
| (0.083, 0, 0.25) | 4.2566 | 4.4497 | 4.5812 | 4.9056 | 5.4878 | 5.7259 |
| (0.083, −0.25, −0.375) | 4.2812 | 4.4351 | 4.6090 | 4.9370 | 5.4712 | 5.6620 |
| (0.083, 0.25, −0.375) | 4.2465 | 4.4519 | 4.6089 | 4.9271 | 5.4510 | 5.6598 |
| (0, 0.375, 0.375) | 4.2641 | 4.5098 | 4.6081 | 4.9380 | 5.4166 | 5.6284 |
| (0, 0.25, 0.375) | 4.2742 | 4.5062 | 4.5931 | 4.9068 | 5.4573 | 5.6460 |
| (0.083, 0.25, −0.25) | 4.2581 | 4.4474 | 4.6078 | 4.9275 | 5.4504 | 5.6608 |
| (0.083, 0.125, −0.25) | 4.2690 | 4.4604 | 4.5876 | 4.9071 | 5.4805 | 5.7008 |
| (0.083, 0.125, −0.125) | 4.2802 | 4.4565 | 4.5869 | 4.9073 | 5.4807 | 5.7010 |
| (0.083, −0.125, 0.125) | 4.2825 | 4.4530 | 4.5935 | 4.9073 | 5.4991 | 5.7074 |
| (0.083, 0.125, −0.375) | 4.2543 | 4.4617 | 4.5867 | 4.9078 | 5.4790 | 5.6984 |
| (0.083, −0.25, 0) | 4.2935 | 4.4568 | 4.6067 | 4.9209 | 5.4764 | 5.6620 |
| (0.083, 0.125, 0) | 4.2812 | 4.4527 | 4.5847 | 4.9080 | 5.4791 | 5.6992 |
| (0.083, 0.25, 0.5) | 4.2409 | 4.4551 | 4.6066 | 4.9275 | 5.4533 | 5.6562 |
| (0.167, 0.25, 0.5) | 4.2287 | 4.3456 | 4.6064 | 4.9928 | 5.4545 | 5.6879 |
| (0.167, 0.25, −0.25) | 4.2339 | 4.3462 | 4.6062 | 4.9934 | 5.4507 | 5.6911 |
| (0.083, −0.25, −0.25) | 4.2904 | 4.4442 | 4.6061 | 4.9311 | 5.4720 | 5.6623 |
| (0, 0.375, −0.25) | 4.2601 | 4.5107 | 4.6059 | 4.9314 | 5.4157 | 5.6300 |
| (0.083, 0.125, 0.125) | 4.2714 | 4.4511 | 4.5826 | 4.9088 | 5.4770 | 5.6965 |
| (0.083, 0.125, 0.5) | 4.2449 | 4.4597 | 4.5849 | 4.9088 | 5.4772 | 5.6955 |
| (0, 0.5, 0.125) | 4.2765 | 4.5080 | 4.6057 | 4.9545 | 5.3993 | 5.6265 |
| (0.083, 0.125, 0.25) | 4.2566 | 4.4524 | 4.5820 | 4.9094 | 5.4758 | 5.6943 |
| (0.083, −0.125, −0.375) | 4.2692 | 4.4493 | 4.5890 | 4.9094 | 5.4880 | 5.7045 |
| (0.083, −0.25, −0.125) | 4.2958 | 4.4532 | 4.6052 | 4.9245 | 5.4740 | 5.6623 |
| (0.083, 0.125, 0.375) | 4.2458 | 4.4559 | 4.5830 | 4.9095 | 5.4760 | 5.6938 |
| (0, 0.375, 0.25) | 4.2768 | 4.5088 | 4.6034 | 4.9396 | 5.4200 | 5.6265 |
| (0, 0.5, 0) | 4.2804 | 4.5075 | 4.6032 | 4.9554 | 5.4010 | 5.6257 |
| (0.083, 0.25, −0.125) | 4.2671 | 4.4444 | 4.6032 | 4.9282 | 5.4515 | 5.6585 |
| (0.083, 0.25, 0.375) | 4.2449 | 4.4552 | 4.6024 | 4.9280 | 5.4560 | 5.6519 |
| (0.083, −0.125, 0.25) | 4.2645 | 4.4442 | 4.5930 | 4.9135 | 5.4954 | 5.7065 |
| (0, 0.375, −0.125) | 4.2749 | 4.5097 | 4.6010 | 4.9333 | 5.4188 | 5.6281 |
| (0.083, −0.125, 0.5) | 4.2571 | 4.4416 | 4.5901 | 4.9150 | 5.4877 | 5.7043 |
| (0, 0.375, 0.125) | 4.2840 | 4.5084 | 4.5989 | 4.9389 | 5.4218 | 5.6257 |
| (0.083, 0.25, 0.25) | 4.2542 | 4.4519 | 4.5983 | 4.9285 | 5.4571 | 5.6497 |
| (0.083, 0.25, 0) | 4.2687 | 4.4445 | 4.5982 | 4.9288 | 5.4537 | 5.6544 |
| (0.083, −0.125, 0.375) | 4.2539 | 4.4396 | 4.5917 | 4.9167 | 5.4906 | 5.7052 |
| (0, 0.375, 0) | 4.2836 | 4.5088 | 4.5978 | 4.9364 | 5.4213 | 5.6264 |
| (0.083, 0.25, 0.125) | 4.2635 | 4.4475 | 4.5963 | 4.9288 | 5.4560 | 5.6507 |
| (0.167, 0.25, 0.25) | 4.2255 | 4.3509 | 4.5943 | 4.9911 | 5.4647 | 5.6740 |
| (0.167, 0.25, 0) | 4.2278 | 4.3515 | 4.5929 | 4.9915 | 5.4607 | 5.6772 |
| (0.167, −0.25, 0.5) | 4.2570 | 4.3358 | 4.5898 | 5.0190 | 5.4920 | 5.6856 |
| (0.167, −0.25, −0.25) | 4.2702 | 4.3597 | 4.5885 | 5.0086 | 5.4933 | 5.6858 |
| (0.167, −0.25, 0.25) | 4.2532 | 4.3445 | 4.5879 | 5.0171 | 5.4986 | 5.6809 |
| (0.167, −0.25, 0) | 4.2777 | 4.3687 | 4.5868 | 5.0068 | 5.4997 | 5.6806 |
| (0.25, 0.375, −0.375) | 4.2219 | 4.2551 | 4.5779 | 5.0965 | 5.4294 | 5.7106 |
| (0.25, 0.375, 0.5) | 4.2216 | 4.2557 | 4.5775 | 5.0990 | 5.4298 | 5.7098 |
| (0.25, 0.5, 0.5) | 4.2078 | 4.2824 | 4.5690 | 5.1147 | 5.4321 | 5.7008 |
| (0.167, 0, −0.25) | 4.2519 | 4.3661 | 4.5684 | 4.9847 | 5.5066 | 5.7379 |
| (0.167, 0, 0) | 4.2528 | 4.3649 | 4.5669 | 4.9912 | 5.5097 | 5.7352 |
| (0.25, 0.5, 0.375) | 4.2089 | 4.2765 | 4.5644 | 5.1163 | 5.4352 | 5.6956 |
| (0.167, 0, 0.5) | 4.2284 | 4.3550 | 4.5643 | 4.9871 | 5.5019 | 5.7329 |
| (0.167, 0, 0.25) | 4.2218 | 4.3547 | 4.5625 | 4.9931 | 5.5044 | 5.7306 |
| (0.333, 0.25, 0.25) | 4.2267 | 4.2539 | 4.5048 | 5.1641 | 5.4830 | 5.6805 |
| (0.333, 0.25, 0.5) | 4.2150 | 4.2433 | 4.5031 | 5.1651 | 5.4665 | 5.6939 |
| (0.333, 0.25, 0) | 4.2212 | 4.2519 | 4.4984 | 5.1622 | 5.4880 | 5.6752 |
| (0.333, 0.25, −0.25) | 4.2080 | 4.2412 | 4.4977 | 5.1633 | 5.4718 | 5.6871 |
| (0.333, 0, 0.25) | 4.2081 | 4.2764 | 4.4925 | 5.1804 | 5.5097 | 5.6753 |
| (0.333, 0, 0) | 4.1851 | 4.2826 | 4.4916 | 5.1908 | 5.5153 | 5.6789 |
| (0.333, 0, 0.5) | 4.2069 | 4.2910 | 4.4843 | 5.1724 | 5.4964 | 5.6886 |
| (0.333, 0, −0.25) | 4.1820 | 4.2975 | 4.4834 | 5.1817 | 5.5019 | 5.6863 |
| (0.333, 0.5, 0.5) | 4.1822 | 4.2902 | 4.4775 | 5.1785 | 5.4785 | 5.6781 |
| (0.333, 0.5, 0.25) | 4.1932 | 4.2998 | 4.4737 | 5.1820 | 5.4868 | 5.6704 |
| (0.333, 0.5, −0.25) | 4.1987 | 4.2987 | 4.4732 | 5.1765 | 5.4814 | 5.6745 |
| (0.333, 0.5, 0) | 4.1949 | 4.3168 | 4.4685 | 5.1802 | 5.4885 | 5.6631 |
| (0.333, −0.25, 0) | 4.1858 | 4.3396 | 4.4661 | 5.2057 | 5.5305 | 5.6611 |
| (0.333, −0.25, −0.25) | 4.1741 | 4.3505 | 4.4639 | 5.1932 | 5.5183 | 5.6718 |
| (0.333, −0.25, 0.25) | 4.2075 | 4.3113 | 4.4638 | 5.2038 | 5.5261 | 5.6642 |
| (0.333, −0.25, 0.5) | 4.1879 | 4.3263 | 4.4634 | 5.1921 | 5.5152 | 5.6696 |
| (0.5, 0, 0.5) | 4.2109 | 4.2976 | 4.4248 | 5.2385 | 5.4761 | 5.6397 |
| (0.5, 0, 0.25) | 4.2149 | 4.2893 | 4.4236 | 5.2531 | 5.4894 | 5.6298 |
| (0.5, 0, 0) | 4.2276 | 4.2750 | 4.4213 | 5.2705 | 5.5030 | 5.6287 |
| (0.5, 0.25, 0.25) | 4.2310 | 4.3031 | 4.3997 | 5.2425 | 5.5155 | 5.6259 |
| (0.5, 0.25, 0) | 4.2318 | 4.3068 | 4.3930 | 5.2541 | 5.5277 | 5.6167 |
| (0.5, 0.5, 0) | 4.2138 | 4.3385 | 4.3789 | 5.2244 | 5.5434 | 5.6242 |
| (0.5, 0.25, 0.5) | 4.2321 | 4.3066 | 4.3722 | 5.2318 | 5.5010 | 5.6331 |
| (0.5, 0.25, −0.25) | 4.2309 | 4.3147 | 4.3619 | 5.2414 | 5.5131 | 5.6280 |
| (0.5, 0.5, 0.25) | 4.2167 | 4.3360 | 4.3504 | 5.2206 | 5.5382 | 5.6319 |
| (0.5, 0.5, 0.5) | 4.2378 | 4.2910 | 4.3433 | 5.2179 | 5.5287 | 5.6318 |

BoltzTraP2 returned 4.6544 eV for the valence band's top and 4.8602 eV for the conduction band's bottom. Their difference is a gap of 0.206 eV, against 0.235 eV in the run that relaxed the cell, which had rVV10 and other settings. A semilocal gap is too narrow, and a hybrid functional widens it by mixing in exact exchange. In separate runs in our DFT code, the dielectric-dependent hybrid of r²SCAN made this state's gap 0.212 eV wider than r²SCAN did, so for transport the two sides were moved that much further apart. That matters only for carriers that heat excites across it, and leaves the masses as they are.

A series can swing between its points, so 40 further k-points beside the edges were calculated and kept out of the fit:

| k | V1 calculated | V1 fitted | C1 calculated | C1 fitted |
| --- | --- | --- | --- | --- |
| (0.012, −0.007, 0.011) | 4.5827 | 4.5825 | 4.8611 | 4.8611 |
| (0.009, 0.039, −0.028) | 4.5820 | 4.5821 | 4.8618 | 4.8618 |
| (−0.032, 0.024, 0.071) | 4.5835 | 4.5836 | 4.8655 | 4.8656 |
| (−0.059, 0.102, −0.057) | 4.5912 | 4.5897 | 4.8838 | 4.8841 |
| (0.012, −0.007, 0.261) | 4.5848 | 4.5841 | 4.8657 | 4.8657 |
| (0.009, 0.039, 0.222) | 4.5827 | 4.5823 | 4.8649 | 4.8649 |
| (−0.032, 0.024, 0.321) | 4.5827 | 4.5837 | 4.8692 | 4.8693 |
| (−0.059, 0.102, 0.193) | 4.5868 | 4.5869 | 4.8822 | 4.8824 |
| (0.012, −0.007, −0.489) | 4.5844 | 4.5844 | 4.8679 | 4.8679 |
| (0.009, 0.039, 0.472) | 4.5840 | 4.5841 | 4.8687 | 4.8687 |
| (−0.032, 0.024, −0.429) | 4.5854 | 4.5847 | 4.8740 | 4.8740 |
| (−0.059, 0.102, 0.443) | 4.5882 | 4.5876 | 4.8924 | 4.8924 |
| (0.012, 0.243, 0.011) | 4.5855 | 4.5854 | 4.8977 | 4.8977 |
| (0.009, 0.289, −0.028) | 4.5903 | 4.5903 | 4.9105 | 4.9104 |
| (−0.032, 0.274, 0.071) | 4.5957 | 4.5946 | 4.9084 | 4.9086 |
| (−0.059, 0.352, −0.057) | 4.6139 | 4.6125 | 4.9346 | 4.9347 |
| (0.012, 0.243, −0.239) | 4.5910 | 4.5919 | 4.8970 | 4.8969 |
| (0.009, 0.289, −0.278) | 4.5971 | 4.5979 | 4.9092 | 4.9091 |
| (−0.032, 0.274, −0.179) | 4.6027 | 4.6001 | 4.9046 | 4.9050 |
| (−0.059, 0.352, −0.307) | 4.6257 | 4.6235 | 4.9350 | 4.9351 |
| (0.012, 0.493, 0.261) | 4.6116 | 4.6120 | 4.9515 | 4.9515 |
| (0.009, −0.461, 0.222) | 4.6098 | 4.6102 | 4.9488 | 4.9488 |
| (−0.032, −0.476, 0.321) | 4.6232 | 4.6211 | 4.9546 | 4.9545 |
| (−0.059, −0.398, 0.193) | 4.6219 | 4.6204 | 4.9525 | 4.9522 |
| (0.012, 0.493, −0.489) | 4.6187 | 4.6183 | 4.9495 | 4.9495 |
| (0.009, −0.461, 0.472) | 4.6177 | 4.6175 | 4.9475 | 4.9475 |
| (−0.032, −0.476, −0.429) | 4.6229 | 4.6224 | 4.9502 | 4.9501 |
| (−0.059, −0.398, 0.443) | 4.6299 | 4.6293 | 4.9476 | 4.9474 |
| (0.178, 0.493, 0.261) | 4.6163 | 4.6162 | 5.0388 | 5.0385 |
| (0.175, −0.461, 0.222) | 4.6129 | 4.6135 | 5.0377 | 5.0370 |
| (0.135, −0.476, 0.321) | 4.6401 | 4.6410 | 4.9980 | 4.9982 |
| (0.108, −0.398, 0.193) | 4.6308 | 4.6323 | 4.9695 | 4.9693 |
| (0.178, 0.493, −0.489) | 4.6315 | 4.6311 | 5.0409 | 5.0409 |
| (0.175, −0.461, 0.472) | 4.6278 | 4.6275 | 5.0410 | 5.0410 |
| (0.135, −0.476, −0.429) | 4.6481 | 4.6493 | 5.0044 | 5.0046 |
| (0.108, −0.398, 0.443) | 4.6426 | 4.6440 | 4.9771 | 4.9771 |
| (0.178, 0.493, −0.239) | 4.6203 | 4.6200 | 5.0408 | 5.0407 |
| (0.175, −0.461, −0.278) | 4.6200 | 4.6205 | 5.0413 | 5.0407 |
| (0.135, −0.476, −0.179) | 4.6307 | 4.6321 | 5.0060 | 5.0061 |
| (0.108, −0.398, −0.307) | 4.6348 | 4.6365 | 4.9835 | 4.9835 |

Over all the bands, weighted by how near each level is to its edge, the root mean square miss is 1.0 meV. The series overshoots the calculated edges by 6 meV at most.

### Valleys and band edges

A valley is a minimum of a band's distance from the gap. Minima with a barrier of under 15 meV between them count as one valley, which is placed at a point of symmetry if it holds one, and its depth is that of its lowest point. These lie within 0.3 eV of their edge. Copies are those that symmetry makes, less any that are joined in that way, and more copies or bands hold more carriers at the same energy.

| Carriers | k | Depth (eV) | Copies | Bands |
| --- | --- | --- | --- | --- |
| holes | (−0.125, −0.472, 0.458) | 0.000 | 2 | 1 |
| holes | (0, 0, 0) | 0.138 | 1 | 1 |
| electrons | (0, 0, 0) | 0.000 | 1 | 1 |

The highest valence band is 0.31 eV wide among the calculated points, and the lowest conduction band 0.41 eV.

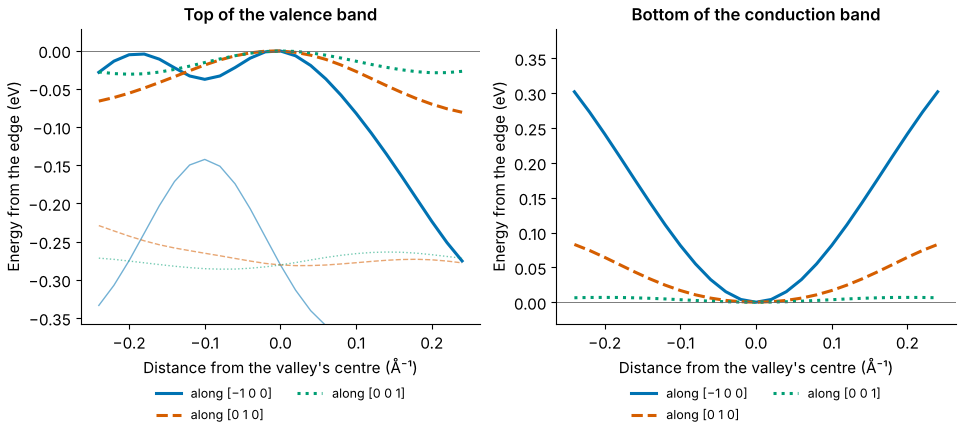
The interpolated bands of Ta3Al5Te12N2 (S1) near each edge, in r²SCAN, along the three principal axes of that side's conductivity. Thick lines are the band at the edge, and thin ones any of the next three that come into view. The two panels have their own scales.

The band at the holes' edge, in eV from that edge, through k = (−0.125, −0.472, 0.458):

| Distance (Å⁻¹) | Along [−1 0 0] | Along [0 1 0] | Along [0 0 1] |
| --- | --- | --- | --- |
| −0.24 | −0.0285 | −0.0662 | −0.0280 |
| −0.22 | −0.0139 | −0.0615 | −0.0302 |
| −0.20 | −0.0055 | −0.0558 | −0.0310 |
| −0.18 | −0.0046 | −0.0491 | −0.0304 |
| −0.16 | −0.0113 | −0.0418 | −0.0282 |
| −0.14 | −0.0226 | −0.0342 | −0.0247 |
| −0.12 | −0.0333 | −0.0264 | −0.0204 |
| −0.10 | −0.0377 | −0.0189 | −0.0157 |
| −0.08 | −0.0333 | −0.0123 | −0.0110 |
| −0.06 | −0.0223 | −0.0070 | −0.0068 |
| −0.04 | −0.0100 | −0.0031 | −0.0035 |
| −0.02 | −0.0017 | −0.0008 | −0.0013 |
| 0.00 | −0.0006 | −0.0006 | −0.0006 |
| 0.02 | −0.0069 | −0.0024 | −0.0012 |
| 0.04 | −0.0196 | −0.0061 | −0.0031 |
| 0.06 | −0.0372 | −0.0116 | −0.0061 |
| 0.08 | −0.0584 | −0.0189 | −0.0098 |
| 0.10 | −0.0822 | −0.0274 | −0.0140 |
| 0.12 | −0.1080 | −0.0366 | −0.0182 |
| 0.14 | −0.1355 | −0.0459 | −0.0220 |
| 0.16 | −0.1643 | −0.0548 | −0.0252 |
| 0.18 | −0.1940 | −0.0630 | −0.0277 |
| 0.20 | −0.2236 | −0.0702 | −0.0291 |
| 0.22 | −0.2513 | −0.0762 | −0.0289 |
| 0.24 | −0.2754 | −0.0808 | −0.0272 |

Its rise is its mean move away from the gap at ±0.04 Å⁻¹, and a parabola has m/mₑ = 3.81 eV Å² × k² over that rise. These masses are the fitted series' at this one point, and the next section's average over all the warm carriers.

| Along | Rise (meV) | Mass (mₑ) |
| --- | --- | --- |
| [−1 0 0] | 14.20 | 0.43 |
| [0 1 0] | 4.00 | 1.5 |
| [0 0 1] | 2.70 | 2.3 |

The band at the electrons' edge, in eV from that edge, through k = (0, 0, 0):

| Distance (Å⁻¹) | Along [−1 0 0] | Along [0 1 0] | Along [0 0 1] |
| --- | --- | --- | --- |
| −0.24 | 0.3020 | 0.0829 | 0.0064 |
| −0.22 | 0.2729 | 0.0743 | 0.0068 |
| −0.20 | 0.2415 | 0.0644 | 0.0069 |
| −0.18 | 0.2088 | 0.0538 | 0.0068 |
| −0.16 | 0.1755 | 0.0433 | 0.0063 |
| −0.14 | 0.1427 | 0.0334 | 0.0056 |
| −0.12 | 0.1110 | 0.0245 | 0.0047 |
| −0.10 | 0.0815 | 0.0168 | 0.0036 |
| −0.08 | 0.0550 | 0.0106 | 0.0025 |
| −0.06 | 0.0325 | 0.0059 | 0.0015 |
| −0.04 | 0.0151 | 0.0026 | 0.0007 |
| −0.02 | 0.0039 | 0.0007 | 0.0002 |
| 0.00 | 0.0000 | 0.0000 | 0.0000 |
| 0.02 | 0.0039 | 0.0007 | 0.0002 |
| 0.04 | 0.0151 | 0.0026 | 0.0007 |
| 0.06 | 0.0325 | 0.0059 | 0.0015 |
| 0.08 | 0.0550 | 0.0106 | 0.0025 |
| 0.10 | 0.0815 | 0.0168 | 0.0036 |
| 0.12 | 0.1110 | 0.0245 | 0.0047 |
| 0.14 | 0.1427 | 0.0334 | 0.0056 |
| 0.16 | 0.1755 | 0.0433 | 0.0063 |
| 0.18 | 0.2088 | 0.0538 | 0.0068 |
| 0.20 | 0.2415 | 0.0644 | 0.0069 |
| 0.22 | 0.2729 | 0.0743 | 0.0068 |
| 0.24 | 0.3020 | 0.0829 | 0.0064 |

Its rises and masses are found in the same way. A rise that is smaller than the fit's miss gives only a rough mass.

| Along | Rise (meV) | Mass (mₑ) |
| --- | --- | --- |
| [−1 0 0] | 15.10 | 0.40 |
| [0 1 0] | 2.60 | 2.3 |
| [0 0 1] | 0.70 | 8.7 |

### Effective masses

The mass that counts for conduction averages over every valley and band that the carriers occupy. With one time τ between collisions, σ = ne²τ/m, so the calculated σ/τ and n give the tensor 1/m without any knowledge of τ.

For holes at 300 K, BoltzTraP2 returned these densities and conductivities, with σ/τ in 10¹⁶ S/(m s):

| Fermi level into the band (eV) | Holes per cm³ | xx | xy | xz | yy | yz | zz |
| --- | --- | --- | --- | --- | --- | --- | --- |
| −0.240 | 1.05×10¹⁶ | 0.0292 | 0.0021 | −0.0002 | 0.0065 | 0.0002 | 0.0017 |
| −0.220 | 2.27×10¹⁶ | 0.0634 | 0.0047 | −0.0004 | 0.0140 | 0.0005 | 0.0036 |
| −0.200 | 4.92×10¹⁶ | 0.1373 | 0.0101 | −0.0009 | 0.0303 | 0.0011 | 0.0078 |
| −0.180 | 1.07×10¹⁷ | 0.2976 | 0.0219 | −0.0019 | 0.0657 | 0.0025 | 0.0170 |
| −0.160 | 2.31×10¹⁷ | 0.6449 | 0.0474 | −0.0042 | 0.1423 | 0.0053 | 0.0368 |
| −0.140 | 5.00×10¹⁷ | 1.3964 | 0.1025 | −0.0090 | 0.3080 | 0.0115 | 0.0797 |
| −0.120 | 1.08×10¹⁸ | 3.0199 | 0.2217 | −0.0194 | 0.6658 | 0.0248 | 0.1721 |
| −0.100 | 2.34×10¹⁸ | 6.5137 | 0.4778 | −0.0418 | 1.4346 | 0.0532 | 0.3698 |
| −0.080 | 5.04×10¹⁸ | 13.9706 | 1.0234 | −0.0889 | 3.0705 | 0.1132 | 0.7871 |
| −0.060 | 1.08×10¹⁹ | 29.6137 | 2.1631 | −0.1851 | 6.4791 | 0.2355 | 1.6416 |
| −0.040 | 2.26×10¹⁹ | 61.3111 | 4.4516 | −0.3694 | 13.2848 | 0.4690 | 3.2869 |
| −0.020 | 4.61×10¹⁹ | 121.5150 | 8.7181 | −0.6793 | 25.7982 | 0.8615 | 6.0989 |
| 0.000 | 8.93×10¹⁹ | 224.3360 | 15.7381 | −1.0858 | 45.6763 | 1.3853 | 9.9824 |

Between those rows, the 1.1×10¹⁷ holes per cm³ of a net doping of 10¹⁷ have this σ/τ, in the same unit:

```
    0.2977     0.0219    -0.0019
    0.0219     0.0657     0.0025
   -0.0019     0.0025     0.0170
```

Dividing by ne²/mₑ = 0.3004, also in that unit, gives 1/m in 1/mₑ:

```
    0.991     0.073    -0.006
    0.073     0.219     0.008
   -0.006     0.008     0.057
```

Its principal masses are 1.0 along [1 0 0], 4.7 along [0 1 0] and 18 along [0 0 1]. The conductivity mass of grains side by side is their harmonic mean, 2.37 mₑ. The Fermi level lies 0.180 eV from the edge, inside the gap, where one parabolic band of free electrons would hold 2.37×10¹⁶ per cm³. The density-of-states mass is therefore (1.07×10¹⁷/2.37×10¹⁶)^(2/3) = 2.72 mₑ.

With four different tenths of the k-points left out of the fit, though never the two at the edges, the conductivity mass is 2.395, 2.397, 2.385 and 2.385. Its largest change, 0.028 mₑ, is taken as the error from the sampling.

For electrons at 300 K, BoltzTraP2 returned these densities and conductivities, with σ/τ in 10¹⁶ S/(m s):

| Fermi level into the band (eV) | Electrons per cm³ | xx | xy | xz | yy | yz | zz |
| --- | --- | --- | --- | --- | --- | --- | --- |
| −0.218 | 1.43×10¹⁶ | 0.0751 | −0.0008 | 0.0004 | 0.0130 | 0.0002 | 0.0006 |
| −0.198 | 3.11×10¹⁶ | 0.1628 | −0.0017 | 0.0008 | 0.0281 | 0.0005 | 0.0014 |
| −0.178 | 6.73×10¹⁶ | 0.3528 | −0.0036 | 0.0018 | 0.0609 | 0.0011 | 0.0029 |
| −0.158 | 1.46×10¹⁷ | 0.7643 | −0.0079 | 0.0039 | 0.1320 | 0.0024 | 0.0063 |
| −0.138 | 3.16×10¹⁷ | 1.6547 | −0.0171 | 0.0085 | 0.2857 | 0.0052 | 0.0137 |
| −0.118 | 6.83×10¹⁷ | 3.5774 | −0.0370 | 0.0184 | 0.6175 | 0.0112 | 0.0296 |
| −0.098 | 1.47×10¹⁸ | 7.7111 | −0.0805 | 0.0394 | 1.3297 | 0.0242 | 0.0637 |
| −0.078 | 3.16×10¹⁸ | 16.5155 | −0.1751 | 0.0836 | 2.8424 | 0.0519 | 0.1355 |
| −0.058 | 6.70×10¹⁸ | 34.9083 | −0.3824 | 0.1732 | 5.9827 | 0.1102 | 0.2831 |
| −0.038 | 1.39×10¹⁹ | 71.8802 | −0.8374 | 0.3424 | 12.2099 | 0.2286 | 0.5691 |
| −0.018 | 2.76×10¹⁹ | 141.1630 | −1.8233 | 0.6248 | 23.5430 | 0.4536 | 1.0694 |
| +0.002 | 5.14×10¹⁹ | 257.3870 | −3.8406 | 1.0143 | 41.4055 | 0.8325 | 1.8150 |
| +0.022 | 8.78×10¹⁹ | 426.5260 | −7.4663 | 1.4428 | 64.1989 | 1.3654 | 2.7203 |

Between those rows, the 1.1×10¹⁷ electrons per cm³ of a net doping of 10¹⁷ have this σ/τ, in the same unit:

```
    0.5587    -0.0058     0.0029
   -0.0058     0.0965     0.0017
    0.0029     0.0017     0.0046
```

Dividing by ne²/mₑ = 0.3004, also in that unit, gives 1/m in 1/mₑ:

```
    1.860    -0.019     0.010
   -0.019     0.321     0.006
    0.010     0.006     0.015
```

Its principal masses are 0.54 along [1 0 0], 3.1 along [0 1 0] and over 30 along [0 0 1]. The conductivity mass of grains side by side is their harmonic mean, 1.37 mₑ. The Fermi level lies 0.166 eV from the edge, inside the gap, where one parabolic band of free electrons would hold 4.10×10¹⁶ per cm³. The density-of-states mass is therefore (1.07×10¹⁷/4.10×10¹⁶)^(2/3) = 1.89 mₑ.

With four different tenths of the k-points left out of the fit, though never the two at the edges, the conductivity mass is 1.367, 1.366, 1.367 and 1.367. Its largest change, 0.0014 mₑ, is taken as the error from the sampling. BoltzTraP2's four fits and sums, for both carriers, took 6 s on 4 CPUs (AMD EPYC).

Hotter carriers reach further from the edge, where a band is no longer a parabola and other valleys begin:

| Carriers | T (K) | Lightest | Middle | Heaviest | Conductivity mass | Density-of-states mass |
| --- | --- | --- | --- | --- | --- | --- |
| holes | 300 | 1.00 | 4.71 | 17.8 | 2.37 | 2.72 |
| holes | 600 | 1.28 | 10.1 | over 30 | 3.32 | 2.62 |
| holes | 900 | 1.47 | 16.3 | over 30 | 3.97 | 2.44 |
| electrons | 300 | 0.538 | 3.11 | over 30 | 1.37 | 1.89 |
| electrons | 600 | 0.654 | 5.65 | over 30 | 1.75 | 1.67 |
| electrons | 900 | 0.790 | 9.23 | over 30 | 2.18 | 1.50 |

### The undoped crystal

A band holds carriers as N = 2(m kT/2πħ²)^(3/2) levels at its edge would, with m the density-of-states mass above. Heat then excites nᵢ = √(N_c N_v) exp(−E_g/2kT) of each kind. The gap is 0.206 + 0.212 = 0.418 eV, with the correction from the dielectric-dependent hybrid of r²SCAN, and is kept at its value for atoms at rest. Hybrids differ in how much exact exchange they mix in, and so in the gap. In the calculation of this polymorph's optics, HSE06 widens it by 0.357 − 0.216 = 0.141 eV. That would multiply nᵢ at 300 K by exp((0.212 − 0.141) eV/2kT), which is about 3.9, and shows how uncertain nᵢ is.

| T (K) | N_c (per cm³) | N_v (per cm³) | E_g/2kT | nᵢ (per cm³) | Fermi level above the valence top (eV) |
| --- | --- | --- | --- | --- | --- |
| 300 | 6.53×10¹⁹ | 1.13×10²⁰ | 8.08 | 2.66×10¹⁶ | 0.216 |
| 600 | 1.53×10²⁰ | 3.01×10²⁰ | 4.04 | 3.77×10¹⁸ | 0.226 |
| 900 | 2.40×10²⁰ | 4.96×10²⁰ | 2.69 | 2.33×10¹⁹ | 0.237 |

### Limits

A mass's error bar is its largest change when a tenth of the k-points is left out of the fit. That covers the sampling alone, and not the functional or the model. Along [0 1 0] and [0 0 1] the holes' mass is over 3, so their motion that way would be by hopping, and band transport's values along it aren't to be believed. Along [0 1 0] and [0 0 1] the electrons' mass is over 3, so their motion that way would be by hopping, and band transport's values along it aren't to be believed. Spin–orbit coupling is left out of S1, though heavy elements make up much of a band edge in the run that relaxed the cell, so that side's mass is uncertain. No Boltzmann mobility is given. The least direct gap is under 0.5 eV in the r²SCAN+rVV10 run that relaxed the cell, so the lightest mass is probably too small. Whether the crystal can be doped is a question for its defects.
